# Carrier masses and polarons: LuTa3SeBr22, polymorph S2

The bands are VASP's, in r²SCAN, with a Hubbard U where the polymorph has one.

The nominal charges in LuTa3SeBr22 are Lu +3, Ta +5, Se +4 and Br -1.

## Carrier masses and polarons of LuTa3SeBr22 (S2)

The values are those of state S2, which stands for the polymorph.

### The bands

The cell, in Å, is the one relaxed in r²SCAN+rVV10, with 27 atoms. Tensors below are in its Cartesian frame, directions in square brackets are the nearest short multiples of its vectors, within 8°, and k-points are fractions of its reciprocal vectors.

```
    6.5928     0.0079    -0.0012
    3.2228     6.4379     0.0031
    0.1009    -0.0057    19.9078
```

The density was found in r²SCAN without spin–orbit coupling, in VASP, with plane waves to 500 eV on a 5×4×2 mesh. rVV10, which serves the forces, is left out.

VASP printed these iterations, with the energy, its change and the residuals:

```
       N       E                     dE             d eps       ncg     rms          rms(c)
DAV:   1    -0.525796290456E+03   -0.52580E+03   -0.57047E+00  7724   0.132E+01    0.597E+01
DAV:   2    -0.525657897052E+03    0.13839E+00   -0.51678E-01  8712   0.489E+00    0.360E+01
DAV:   3    -0.525722804830E+03   -0.64908E-01   -0.27595E-01  8408   0.242E+00    0.463E+00
DAV:   4    -0.525658674034E+03    0.64131E-01   -0.92591E-02  6864   0.115E+00    0.680E-01
DAV:   5    -0.525659318082E+03   -0.64405E-03   -0.28315E-02  8784   0.693E-01    0.523E-01
DAV:   6    -0.525659709117E+03   -0.39104E-03   -0.66026E-03  7168   0.203E-01    0.225E-01
DAV:   7    -0.525659766371E+03   -0.57254E-04   -0.50967E-04  8656   0.812E-02    0.144E-01
DAV:   8    -0.525659761357E+03    0.50141E-05   -0.52282E-05  4032   0.454E-02
   1 F= -.52565976E+03 E0= -.52565976E+03  d E =-.730223E-34
```

Transport needs the bands' slopes within a few kT of each edge, which a uniform mesh smooths over where a valley is narrow. So the levels were found on an 8×6×2 mesh. No band bends sharply enough near an edge to need a finer spacing there. The mesh has 52 distinct k-points. 26 valence and 12 conduction bands come within 1.2 eV of the edges, and BoltzTraP2 fitted each by a Fourier series that reaches 87 Å in real space. The density, the levels and the fit took 1839 s on 16 CPUs (Intel Xeon).

These are the levels in eV that VASP returned at those k-points, beginning with the nearest to either edge. V1 is the highest valence level and C1 the lowest conduction level.

| k | V3 | V2 | V1 | C1 | C2 | C3 |
| --- | --- | --- | --- | --- | --- | --- |
| (0, 0, 0) | −0.1912 | −0.1709 | −0.1372 | 1.9816 | 2.3091 | 2.3522 |
| (0, 0, 0.5) | −0.1957 | −0.1647 | −0.1360 | 1.9816 | 2.3106 | 2.3598 |
| (0.125, 0.167, 0.5) | −0.1581 | −0.1451 | −0.0813 | 2.0421 | 2.3158 | 2.3630 |
| (0.125, 0, 0) | −0.1914 | −0.1586 | −0.1276 | 1.9933 | 2.3074 | 2.3655 |
| (0.125, 0, 0.5) | −0.1910 | −0.1672 | −0.1138 | 1.9933 | 2.3073 | 2.3706 |
| (0.25, 0.167, 0.5) | −0.1673 | −0.1343 | −0.0888 | 2.0770 | 2.3147 | 2.3757 |
| (0.25, 0.333, 0.5) | −0.1792 | −0.1678 | −0.0938 | 2.1907 | 2.3185 | 2.3765 |
| (0.125, 0.167, 0) | −0.1589 | −0.1244 | −0.0943 | 2.0423 | 2.3145 | 2.3596 |
| (0.25, 0.333, 0) | −0.1746 | −0.1594 | −0.0971 | 2.1912 | 2.3173 | 2.3750 |
| (0.25, 0.167, 0) | −0.1562 | −0.1372 | −0.0998 | 2.0773 | 2.3110 | 2.3829 |
| (0.125, 0.333, 0.5) | −0.2104 | −0.1606 | −0.1015 | 2.1541 | 2.3043 | 2.4037 |
| (0.125, 0.333, 0) | −0.1898 | −0.1613 | −0.1028 | 2.1542 | 2.3072 | 2.3956 |
| (0.375, 0.333, 0.5) | −0.2013 | −0.1729 | −0.1172 | 2.2316 | 2.3264 | 2.3722 |
| (0.25, 0, 0.5) | −0.2229 | −0.1864 | −0.1459 | 2.0295 | 2.3071 | 2.4007 |
| (0.25, 0, 0) | −0.2032 | −0.1817 | −0.1589 | 2.0298 | 2.3086 | 2.4033 |
| (0.375, 0.333, 0) | −0.1939 | −0.1714 | −0.1208 | 2.2329 | 2.3221 | 2.3789 |
| (0, 0.167, 0) | −0.2132 | −0.1654 | −0.1531 | 2.0339 | 2.3081 | 2.3636 |
| (0, 0.167, 0.5) | −0.2100 | −0.1800 | −0.1548 | 2.0339 | 2.3044 | 2.3703 |
| (0.375, 0.167, 0) | −0.2062 | −0.1814 | −0.1330 | 2.1235 | 2.3214 | 2.3972 |
| (0.375, 0.167, 0.5) | −0.2212 | −0.1771 | −0.1344 | 2.1229 | 2.3252 | 2.3921 |
| (0.25, 0.5, 0.5) | −0.2519 | −0.2020 | −0.1381 | 2.2551 | 2.2997 | 2.4292 |
| (0.25, 0.5, 0) | −0.2451 | −0.1987 | −0.1412 | 2.2552 | 2.3027 | 2.4185 |
| (0.375, 0.5, 0) | −0.2499 | −0.1881 | −0.1421 | 2.2850 | 2.3277 | 2.3821 |
| (0.375, 0.5, 0.5) | −0.2390 | −0.1912 | −0.1434 | 2.2837 | 2.3268 | 2.3822 |
| (0.125, 0.5, 0.5) | −0.2704 | −0.2146 | −0.1437 | 2.2143 | 2.2981 | 2.4453 |
| (0.125, −0.167, 0) | −0.2217 | −0.1984 | −0.1801 | 2.0534 | 2.3010 | 2.3864 |
| (0.125, −0.167, 0.5) | −0.2313 | −0.1983 | −0.1877 | 2.0535 | 2.2950 | 2.3867 |
| (0.5, 0.5, 0) | −0.2280 | −0.1859 | −0.1459 | 2.2977 | 2.3418 | 2.3596 |
| (0, 0.333, 0.5) | −0.2560 | −0.1964 | −0.1486 | 2.1419 | 2.2994 | 2.4132 |
| (0, 0.333, 0) | −0.2432 | −0.1940 | −0.1504 | 2.1419 | 2.3053 | 2.4067 |
| (0.125, 0.5, 0) | −0.2552 | −0.2045 | −0.1520 | 2.2145 | 2.3018 | 2.4239 |
| (0, 0.5, 0.5) | −0.2697 | −0.2463 | −0.1529 | 2.1959 | 2.3033 | 2.4413 |
| (0.5, 0.5, 0.5) | −0.2362 | −0.1760 | −0.1534 | 2.2946 | 2.3477 | 2.3663 |
| (0.5, 0.333, 0) | −0.2143 | −0.1958 | −0.1558 | 2.2580 | 2.3350 | 2.3709 |
| (0.5, 0.333, 0.5) | −0.2184 | −0.1960 | −0.1570 | 2.2578 | 2.3323 | 2.3685 |
| (0.375, 0, 0.5) | −0.2464 | −0.1924 | −0.1700 | 2.0736 | 2.3210 | 2.4075 |
| (0.375, 0, 0) | −0.2259 | −0.2045 | −0.1666 | 2.0743 | 2.3237 | 2.4083 |
| (0.5, 0, 0) | −0.2517 | −0.1927 | −0.1650 | 2.0945 | 2.3347 | 2.3858 |
| (0.5, 0.167, 0) | −0.2276 | −0.2118 | −0.1650 | 2.1519 | 2.3309 | 2.3855 |
| (0.5, 0, 0.5) | −0.2533 | −0.1911 | −0.1662 | 2.0935 | 2.3317 | 2.3927 |
| (0, 0.5, 0) | −0.2401 | −0.2171 | −0.1680 | 2.1961 | 2.3095 | 2.4168 |
| (0.5, 0.167, 0.5) | −0.2295 | −0.2191 | −0.1687 | 2.1509 | 2.3294 | 2.3870 |
| (0.125, −0.333, 0.5) | −0.2442 | −0.2252 | −0.1845 | 2.1636 | 2.2956 | 2.4224 |
| (0.25, −0.167, 0.5) | −0.2351 | −0.2297 | −0.1919 | 2.0972 | 2.2922 | 2.4091 |
| (0.25, −0.167, 0) | −0.2458 | −0.2119 | −0.1974 | 2.0977 | 2.2977 | 2.4190 |
| (0.375, −0.333, 0.5) | −0.2377 | −0.2227 | −0.1917 | 2.2502 | 2.3038 | 2.4176 |
| (0.375, −0.333, 0) | −0.2455 | −0.2152 | −0.1918 | 2.2503 | 2.3094 | 2.4129 |
| (0.125, −0.333, 0) | −0.2334 | −0.2226 | −0.1924 | 2.1639 | 2.3006 | 2.4231 |
| (0.375, −0.167, 0) | −0.2635 | −0.2159 | −0.1944 | 2.1407 | 2.3105 | 2.4145 |
| (0.375, −0.167, 0.5) | −0.2643 | −0.2128 | −0.1971 | 2.1396 | 2.3060 | 2.4114 |
| (0.25, −0.333, 0.5) | −0.2437 | −0.2294 | −0.1976 | 2.2105 | 2.2900 | 2.4336 |
| (0.25, −0.333, 0) | −0.2473 | −0.2267 | −0.2037 | 2.2112 | 2.2929 | 2.4373 |

BoltzTraP2 returned −0.0720 eV for the valence band's top and 1.9815 eV for the conduction band's bottom. Their difference is a gap of 2.054 eV, against 2.058 eV in the run that relaxed the cell, which had rVV10 and other settings. A semilocal gap is too narrow, and a hybrid functional widens it by mixing in exact exchange. In separate runs in our DFT code, the dielectric-dependent hybrid of r²SCAN made this state's gap 1.333 eV wider than r²SCAN did, so for transport the two sides were moved that much further apart. That matters only for carriers that heat excites across it, and leaves the masses as they are.

A series can swing between its points, so 40 further k-points beside the edges were calculated and kept out of the fit:

| k | V1 calculated | V1 fitted | C1 calculated | C1 fitted |
| --- | --- | --- | --- | --- |
| (0.014, 0.012, −0.015) | −0.1361 | −0.1364 | 1.9820 | 1.9820 |
| (−0.008, 0.009, 0.079) | −0.1378 | −0.1370 | 1.9819 | 1.9818 |
| (0.011, −0.032, 0.048) | −0.1412 | −0.1386 | 1.9839 | 1.9838 |
| (−0.073, −0.059, 0.205) | −0.1127 | −0.1173 | 1.9911 | 1.9910 |
| (0.014, 0.012, 0.486) | −0.1331 | −0.1348 | 1.9820 | 1.9820 |
| (−0.008, 0.009, −0.421) | −0.1361 | −0.1357 | 1.9819 | 1.9818 |
| (0.011, −0.032, −0.452) | −0.1410 | −0.1366 | 1.9839 | 1.9838 |
| (−0.073, −0.059, −0.295) | −0.1042 | −0.1151 | 1.9911 | 1.9910 |
| (0.139, 0.012, −0.015) | −0.1247 | −0.1242 | 1.9960 | 1.9960 |
| (0.117, 0.009, 0.079) | −0.1195 | −0.1237 | 1.9917 | 1.9917 |
| (0.136, −0.032, 0.048) | −0.1415 | −0.1417 | 1.9993 | 1.9993 |
| (0.052, −0.059, 0.205) | −0.1509 | −0.1437 | 1.9916 | 1.9914 |
| (0.139, 0.012, 0.486) | −0.1091 | −0.1093 | 1.9960 | 1.9960 |
| (0.117, 0.009, −0.421) | −0.1116 | −0.1119 | 1.9917 | 1.9917 |
| (0.136, −0.032, −0.452) | −0.1327 | −0.1310 | 1.9993 | 1.9993 |
| (0.052, −0.059, −0.295) | −0.1536 | −0.1425 | 1.9916 | 1.9914 |
| (0.139, 0.178, −0.015) | −0.0910 | −0.0901 | 2.0522 | 2.0522 |
| (0.117, 0.175, 0.079) | −0.0938 | −0.0963 | 2.0461 | 2.0462 |
| (0.136, 0.135, 0.048) | −0.0932 | −0.0933 | 2.0273 | 2.0273 |
| (0.052, 0.108, 0.205) | −0.1178 | −0.1228 | 2.0049 | 2.0048 |
| (0.139, 0.178, 0.486) | −0.0786 | −0.0769 | 2.0520 | 2.0520 |
| (0.117, 0.175, −0.421) | −0.0845 | −0.0859 | 2.0459 | 2.0460 |
| (0.136, 0.135, −0.452) | −0.0795 | −0.0799 | 2.0272 | 2.0271 |
| (0.052, 0.108, −0.295) | −0.1146 | −0.1211 | 2.0049 | 2.0047 |
| (0.264, 0.012, −0.015) | −0.1590 | −0.1576 | 2.0344 | 2.0344 |
| (0.242, 0.009, 0.079) | −0.1494 | −0.1526 | 2.0265 | 2.0265 |
| (0.262, −0.032, 0.048) | −0.1706 | −0.1708 | 2.0389 | 2.0388 |
| (0.177, −0.059, 0.205) | −0.1568 | −0.1592 | 2.0168 | 2.0168 |
| (0.264, 0.178, 0.486) | −0.0913 | −0.0917 | 2.0894 | 2.0894 |
| (0.242, 0.175, −0.421) | −0.0872 | −0.0854 | 2.0796 | 2.0796 |
| (0.262, 0.135, −0.452) | −0.1011 | −0.1004 | 2.0637 | 2.0637 |
| (0.177, 0.108, −0.295) | −0.0902 | −0.0880 | 2.0247 | 2.0247 |
| (0.264, 0.345, −0.015) | −0.1005 | −0.1005 | 2.2034 | 2.2032 |
| (0.242, 0.342, 0.079) | −0.0969 | −0.0971 | 2.1942 | 2.1939 |
| (0.262, 0.301, 0.048) | −0.0951 | −0.0950 | 2.1743 | 2.1744 |
| (0.177, 0.274, 0.205) | −0.0848 | −0.0852 | 2.1275 | 2.1279 |
| (0.264, 0.345, 0.486) | −0.0973 | −0.0976 | 2.2028 | 2.2026 |
| (0.242, 0.342, −0.421) | −0.0955 | −0.0946 | 2.1934 | 2.1935 |
| (0.262, 0.301, −0.452) | −0.0907 | −0.0901 | 2.1736 | 2.1739 |
| (0.177, 0.274, −0.295) | −0.0852 | −0.0835 | 2.1271 | 2.1278 |

Over all the bands, weighted by how near each level is to its edge, the root mean square miss is 3.8 meV. The series overshoots the calculated edges by 9 meV at most.

### Valleys and band edges

A valley is a minimum of a band's distance from the gap. Minima with a barrier of under 15 meV between them count as one valley, which is placed at a point of symmetry if it holds one, and its depth is that of its lowest point. These lie within 0.3 eV of their edge. Copies are those that symmetry makes, less any that are joined in that way, and more copies or bands hold more carriers at the same energy.

| Carriers | k | Depth (eV) | Copies | Bands |
| --- | --- | --- | --- | --- |
| holes | (0.183, 0.2, 0.5) | 0.000 | 2 | 1 |
| holes | (0.167, 0.183, 0) | 0.050 | 2 | 1 |
| holes | (0.2, 0.2, 0) | 0.073 | 2 | 1 |
| holes | (0, 0, 0) | 0.135 | 1 | 1 |
| holes | (0, 0, 0.5) | 0.157 | 1 | 1 |
| holes | (0, 0, 0) | 0.172 | 1 | 1 |
| holes | (0, 0, 0.5) | 0.195 | 1 | 1 |
| holes | (0, 0, 0.5) | 0.232 | 1 | 1 |
| holes | (0, 0, 0.5) | 0.264 | 1 | 1 |
| electrons | (0, 0, 0.5) | 0.000 | 1 | 1 |

The highest valence band is 0.12 eV wide among the calculated points, and the lowest conduction band 0.32 eV.

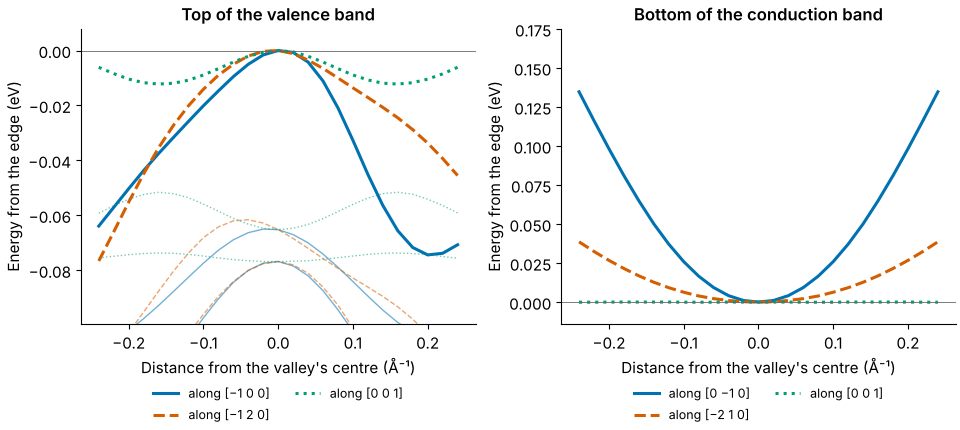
The interpolated bands of LuTa3SeBr22 (S2) near each edge, in r²SCAN, along the three principal axes of that side's conductivity. Thick lines are the band at the edge, and thin ones any of the next three that come into view. The two panels have their own scales.

The band at the holes' edge, in eV from that edge, through k = (0.183, 0.2, 0.5):

| Distance (Å⁻¹) | Along [−1 0 0] | Along [−1 2 0] | Along [0 0 1] |
| --- | --- | --- | --- |
| −0.24 | −0.0639 | −0.0766 | −0.0061 |
| −0.22 | −0.0571 | −0.0660 | −0.0084 |
| −0.20 | −0.0503 | −0.0552 | −0.0104 |
| −0.18 | −0.0437 | −0.0449 | −0.0117 |
| −0.16 | −0.0375 | −0.0354 | −0.0122 |
| −0.14 | −0.0316 | −0.0272 | −0.0119 |
| −0.12 | −0.0258 | −0.0201 | −0.0108 |
| −0.10 | −0.0201 | −0.0141 | −0.0089 |
| −0.08 | −0.0147 | −0.0090 | −0.0066 |
| −0.06 | −0.0095 | −0.0050 | −0.0042 |
| −0.04 | −0.0050 | −0.0020 | −0.0021 |
| −0.02 | −0.0016 | −0.0003 | −0.0006 |
| 0.00 | 0.0000 | 0.0000 | 0.0000 |
| 0.02 | −0.0007 | −0.0011 | −0.0005 |
| 0.04 | −0.0042 | −0.0035 | −0.0021 |
| 0.06 | −0.0111 | −0.0065 | −0.0042 |
| 0.08 | −0.0209 | −0.0100 | −0.0066 |
| 0.10 | −0.0327 | −0.0136 | −0.0089 |
| 0.12 | −0.0451 | −0.0171 | −0.0107 |
| 0.14 | −0.0564 | −0.0207 | −0.0119 |
| 0.16 | −0.0656 | −0.0245 | −0.0122 |
| 0.18 | −0.0717 | −0.0288 | −0.0117 |
| 0.20 | −0.0744 | −0.0337 | −0.0104 |
| 0.22 | −0.0738 | −0.0393 | −0.0085 |
| 0.24 | −0.0707 | −0.0455 | −0.0061 |

Its rise is its mean move away from the gap at ±0.04 Å⁻¹, and a parabola has m/mₑ = 3.81 eV Å² × k² over that rise. These masses are the fitted series' at this one point, and the next section's average over all the warm carriers. A rise that is smaller than the fit's miss of 3.8 meV gives only a rough one.

| Along | Rise (meV) | Mass (mₑ) |
| --- | --- | --- |
| [−1 0 0] | 4.60 | 1.3 |
| [−1 2 0] | 2.75 | 2.2 |
| [0 0 1] | 2.10 | 2.9 |

The band at the electrons' edge, in eV from that edge, through k = (0, 0, 0.5):

| Distance (Å⁻¹) | Along [0 −1 0] | Along [−2 1 0] | Along [0 0 1] |
| --- | --- | --- | --- |
| −0.24 | 0.1348 | 0.0387 | 0.0000 |
| −0.22 | 0.1163 | 0.0325 | 0.0000 |
| −0.20 | 0.0983 | 0.0268 | 0.0001 |
| −0.18 | 0.0811 | 0.0216 | 0.0001 |
| −0.16 | 0.0650 | 0.0169 | 0.0001 |
| −0.14 | 0.0502 | 0.0128 | 0.0001 |
| −0.12 | 0.0372 | 0.0093 | 0.0001 |
| −0.10 | 0.0260 | 0.0064 | 0.0000 |
| −0.08 | 0.0167 | 0.0040 | 0.0000 |
| −0.06 | 0.0094 | 0.0023 | 0.0000 |
| −0.04 | 0.0042 | 0.0011 | 0.0001 |
| −0.02 | 0.0011 | 0.0003 | 0.0001 |
| 0.00 | 0.0001 | 0.0001 | 0.0001 |
| 0.02 | 0.0011 | 0.0003 | 0.0001 |
| 0.04 | 0.0042 | 0.0011 | 0.0001 |
| 0.06 | 0.0094 | 0.0023 | 0.0000 |
| 0.08 | 0.0167 | 0.0040 | 0.0000 |
| 0.10 | 0.0260 | 0.0064 | 0.0000 |
| 0.12 | 0.0372 | 0.0093 | 0.0001 |
| 0.14 | 0.0502 | 0.0128 | 0.0001 |
| 0.16 | 0.0650 | 0.0169 | 0.0001 |
| 0.18 | 0.0811 | 0.0216 | 0.0001 |
| 0.20 | 0.0983 | 0.0268 | 0.0001 |
| 0.22 | 0.1163 | 0.0325 | 0.0000 |
| 0.24 | 0.1348 | 0.0387 | 0.0000 |

Its rises and masses are found in the same way. A rise that is smaller than the fit's miss gives only a rough mass.

| Along | Rise (meV) | Mass (mₑ) |
| --- | --- | --- |
| [0 −1 0] | 4.10 | 1.5 |
| [−2 1 0] | 1.00 | 6.1 |
| [0 0 1] | 0.00 | flat |

### Effective masses

The mass that counts for conduction averages over every valley and band that the carriers occupy. With one time τ between collisions, σ = ne²τ/m, so the calculated σ/τ and n give the tensor 1/m without any knowledge of τ.

For holes at 300 K, BoltzTraP2 returned these densities and conductivities, with σ/τ in 10¹⁶ S/(m s):

| Fermi level into the band (eV) | Holes per cm³ | xx | xy | xz | yy | yz | zz |
| --- | --- | --- | --- | --- | --- | --- | --- |
| −0.260 | 1.39×10¹⁶ | 0.0108 | 0.0002 | 0.0000 | 0.0075 | 0.0000 | 0.0007 |
| −0.240 | 3.01×10¹⁶ | 0.0234 | 0.0004 | 0.0000 | 0.0163 | 0.0000 | 0.0015 |
| −0.220 | 6.52×10¹⁶ | 0.0506 | 0.0008 | 0.0000 | 0.0353 | 0.0000 | 0.0032 |
| −0.200 | 1.41×10¹⁷ | 0.1097 | 0.0018 | 0.0000 | 0.0764 | 0.0000 | 0.0069 |
| −0.180 | 3.06×10¹⁷ | 0.2377 | 0.0039 | −0.0001 | 0.1656 | 0.0001 | 0.0150 |
| −0.160 | 6.64×10¹⁷ | 0.5151 | 0.0084 | −0.0001 | 0.3588 | 0.0002 | 0.0325 |
| −0.140 | 1.44×10¹⁸ | 1.1152 | 0.0182 | −0.0003 | 0.7771 | 0.0004 | 0.0704 |
| −0.120 | 3.11×10¹⁸ | 2.4111 | 0.0395 | −0.0006 | 1.6811 | 0.0009 | 0.1521 |
| −0.100 | 6.73×10¹⁸ | 5.1978 | 0.0858 | −0.0012 | 3.6290 | 0.0019 | 0.3270 |
| −0.080 | 1.45×10¹⁹ | 11.1355 | 0.1866 | −0.0026 | 7.7968 | 0.0040 | 0.6967 |
| −0.060 | 3.10×10¹⁹ | 23.5460 | 0.4064 | −0.0055 | 16.5868 | 0.0085 | 1.4564 |
| −0.040 | 6.52×10¹⁹ | 48.4995 | 0.8859 | −0.0116 | 34.5962 | 0.0179 | 2.9348 |

Between those rows, the 1.0×10¹⁷ holes per cm³ of a net doping of 10¹⁷ have this σ/τ, in the same unit:

```
    0.077588     0.001265    -0.000018
    0.001265     0.054038     0.000028
   -0.000018     0.000028     0.004905
```

Dividing by ne²/mₑ = 0.2818, also in that unit, gives 1/m in 1/mₑ:

```
    0.27533     0.00449    -0.00006
    0.00449     0.19176     0.00010
   -0.00006     0.00010     0.01741
```

Its principal masses are 3.6 along [1 0 0], 5.2 along [−1 2 0] and over 30 along [0 0 1]. The conductivity mass of grains side by side is their harmonic mean, 6.19 mₑ. The Fermi level lies 0.209 eV from the edge, inside the gap, where one parabolic band of free electrons would hold 7.75×10¹⁵ per cm³. The density-of-states mass is therefore (1.00×10¹⁷/7.75×10¹⁵)^(2/3) = 5.50 mₑ.

With four different tenths of the k-points left out of the fit, though never the two at the edges, the conductivity mass is 6.163, 6.201, 6.197 and 6.388. Its largest change, 0.20 mₑ, is taken as the error from the sampling.

For electrons at 300 K, BoltzTraP2 returned these densities and conductivities, with σ/τ in 10¹⁶ S/(m s):

| Fermi level into the band (eV) | Electrons per cm³ | xx | xy | xz | yy | yz | zz |
| --- | --- | --- | --- | --- | --- | --- | --- |
| −0.250 | 1.01×10¹⁶ | 0.0086 | 0.0064 | 0.0000 | 0.0146 | 0.0000 | 0.0000 |
| −0.230 | 2.18×10¹⁶ | 0.0186 | 0.0138 | 0.0000 | 0.0317 | 0.0000 | 0.0000 |
| −0.210 | 4.73×10¹⁶ | 0.0403 | 0.0300 | 0.0000 | 0.0688 | 0.0000 | 0.0000 |
| −0.190 | 1.03×10¹⁷ | 0.0872 | 0.0649 | 0.0000 | 0.1490 | 0.0001 | 0.0000 |
| −0.170 | 2.22×10¹⁷ | 0.1890 | 0.1407 | 0.0000 | 0.3229 | 0.0002 | 0.0000 |
| −0.150 | 4.81×10¹⁷ | 0.4094 | 0.3046 | 0.0001 | 0.6994 | 0.0004 | 0.0000 |
| −0.130 | 1.04×10¹⁸ | 0.8859 | 0.6592 | 0.0002 | 1.5133 | 0.0008 | 0.0000 |
| −0.110 | 2.25×10¹⁸ | 1.9127 | 1.4234 | 0.0005 | 3.2674 | 0.0016 | 0.0001 |
| −0.090 | 4.84×10¹⁸ | 4.1109 | 3.0602 | 0.0010 | 7.0231 | 0.0035 | 0.0001 |
| −0.070 | 1.03×10¹⁹ | 8.7515 | 6.5188 | 0.0022 | 14.9538 | 0.0075 | 0.0003 |
| −0.050 | 2.16×10¹⁹ | 18.2719 | 13.6289 | 0.0046 | 31.2344 | 0.0156 | 0.0006 |
| −0.030 | 4.36×10¹⁹ | 36.7591 | 27.4986 | 0.0092 | 62.8999 | 0.0315 | 0.0012 |
| −0.010 | 8.31×10¹⁹ | 69.4114 | 52.2426 | 0.0176 | 119.0650 | 0.0596 | 0.0024 |

Between those rows, the 1.0×10¹⁷ electrons per cm³ of a net doping of 10¹⁷ have this σ/τ, in the same unit:

```
    0.085087     0.063305     0.000021
    0.063305     0.145342     0.000073
    0.000021     0.000073     0.000003
```

Dividing by ne²/mₑ = 0.2818, also in that unit, gives 1/m in 1/mₑ:

```
    0.30195     0.22465     0.00008
    0.22465     0.51577     0.00026
    0.00008     0.00026     0.00001
```

Its principal masses are 1.5 along [0 1 0], 6.2 along [2 −1 0] and over 30 along [0 0 1]. The conductivity mass of grains side by side is their harmonic mean, 3.67 mₑ. The Fermi level lies 0.191 eV from the edge, inside the gap, where one parabolic band of free electrons would hold 1.57×10¹⁶ per cm³. The density-of-states mass is therefore (1.00×10¹⁷/1.57×10¹⁶)^(2/3) = 3.43 mₑ.

With four different tenths of the k-points left out of the fit, though never the two at the edges, the conductivity mass is 3.665, 3.669, 3.665 and 3.662. Its largest change, 0.0068 mₑ, is taken as the error from the sampling. BoltzTraP2's four fits and sums, for both carriers, took 25 s on 4 CPUs (AMD EPYC).

Hotter carriers reach further from the edge, where a band is no longer a parabola and other valleys begin:

| Carriers | T (K) | Lightest | Middle | Heaviest | Conductivity mass | Density-of-states mass |
| --- | --- | --- | --- | --- | --- | --- |
| holes | 300 | 3.63 | 5.22 | over 30 | 6.19 | 5.50 |
| holes | 600 | 8.55 | 9.20 | over 30 | 12.8 | 6.66 |
| holes | 900 | 13.2 | 13.7 | over 30 | 19.3 | 7.05 |
| electrons | 300 | 1.52 | 6.25 | over 30 | 3.67 | 3.43 |
| electrons | 600 | 1.83 | 8.70 | over 30 | 4.53 | 2.86 |
| electrons | 900 | 2.46 | 12.3 | over 30 | 6.15 | 2.71 |

### Polarons

A carrier in a polar crystal polarises the ions round it, and drags that cloud along. The coupling comes from the gap between the electronic permittivity ε∞ and the static one ε₀, which were calculated with the infrared response:

```
    4.640     0.157    -0.044
    0.157     4.286     0.008
   -0.044     0.008     4.449
```

```
    8.232     0.347    -0.016
    0.347     5.675     0.544
   -0.016     0.544     7.783
```

For long waves along x, y and z the longitudinal modes are the zeros of ε(ω), and each contributes a part of 1/ε∞ − 1/ε₀, here divided by three for the mean over the directions. The strongest are:

| Wave along | Energy (meV) | Frequency (THz) | Part of 1/ε∞ − 1/ε₀ |
| --- | --- | --- | --- |
| y | 33.7 | 8.15 | 0.0104 |
| x | 33.0 | 7.99 | 0.0080 |
| z | 31.4 | 7.58 | 0.0053 |
| z | 32.5 | 7.86 | 0.0036 |
| z | 33.0 | 7.97 | 0.0033 |
| x | 32.7 | 7.90 | 0.0030 |
| x | 16.3 | 3.93 | 0.0028 |
| z | 23.2 | 5.61 | 0.0027 |
| z | 19.4 | 4.69 | 0.0024 |
| z | 13.1 | 3.16 | 0.0021 |
| x | 22.5 | 5.43 | 0.0021 |
| x | 31.2 | 7.54 | 0.0019 |
| z | 20.7 | 5.00 | 0.0018 |
| x | 16.9 | 4.09 | 0.0015 |
| z | 27.6 | 6.67 | 0.0013 |
| x | 7.5 | 1.82 | 0.0013 |
| x | 32.6 | 7.87 | 0.0012 |
| x | 25.9 | 6.25 | 0.0011 |
| z | 20.6 | 4.97 | 0.0011 |
| y | 18.2 | 4.40 | 0.0011 |
| z | 13.5 | 3.26 | 0.0010 |
| x | 30.7 | 7.43 | 0.0009 |
| z | 9.3 | 2.24 | 0.0008 |
| z | 9.4 | 2.27 | 0.0007 |
| z | 18.6 | 4.49 | 0.0007 |
| y | 30.1 | 7.28 | 0.0007 |
| x | 20.6 | 4.97 | 0.0007 |
| x | 17.9 | 4.33 | 0.0006 |
| y | 29.8 | 7.20 | 0.0006 |
| y | 15.1 | 3.65 | 0.0006 |

All of them add up to 0.0825. They are replaced by the one phonon that a slow carrier would absorb as often, which is 21.3 meV at 300 K.

For holes, with their conductivity mass at 300 K, Fröhlich's coupling is α = (1/ε∞ − 1/ε₀) √(m Ry/ħω) = 0.0825 × √(6.19 × 13.606/0.0213) = 5.19. Feynman's model ties the carrier by a spring to a second particle that stands for the cloud, and chooses its two frequencies v and w, in units of ω, to make the energy least. At 0 K they are 4.13 and 2.09, which binds the polaron by 121 meV. At 300 K the free energy is least for 11.47 and 6.24. The length √(ħ/mω) is 7.6 Å, so the radius is 7.6 × √(3v/(2(v² − w²))) = 3.3 Å. That is under 5 Å, no more than a few bonds, so the continuum fails: its binding isn't to be believed, and its mass and mobility aren't given. Such a carrier is likely to trap itself on one site and move by hopping.

For electrons, with their conductivity mass at 300 K, Fröhlich's coupling is α = (1/ε∞ − 1/ε₀) √(m Ry/ħω) = 0.0825 × √(3.67 × 13.606/0.0213) = 3.99. Feynman's model ties the carrier by a spring to a second particle that stands for the cloud, and chooses its two frequencies v and w, in units of ω, to make the energy least. At 0 K they are 3.66 and 2.37, which binds the polaron by 90.5 meV. At 300 K the free energy is least for 10.43 and 6.74. The length √(ħ/mω) is 9.9 Å, so the radius is 9.9 × √(3v/(2(v² − w²))) = 4.9 Å. That is under 5 Å, no more than a few bonds, so the continuum fails: its binding isn't to be believed, and its mass and mobility aren't given. Such a carrier is likely to trap itself on one site and move by hopping.

| Carriers | T (K) | Phonon (meV) | α | v | w | Radius (Å) |
| --- | --- | --- | --- | --- | --- | --- |
| holes | 300 | 21.3 | 5.19 | 11.47 | 6.24 | 3.3 |
| holes | 600 | 21.3 | 5.18 | 19.99 | 13.32 | 2.8 |
| holes | 900 | 21.3 | 5.19 | 28.54 | 20.69 | 2.5 |
| electrons | 300 | 21.3 | 3.99 | 10.43 | 6.74 | 4.9 |
| electrons | 600 | 21.3 | 3.99 | 18.82 | 13.96 | 4.2 |
| electrons | 900 | 21.3 | 3.99 | 27.22 | 21.44 | 3.8 |

The model takes one round, parabolic band, with its mass at 300 K in every row, and one phonon, and leaves out the short-range pull of the lattice, which can trap a carrier even where the radius is large.

### The undoped crystal, and its dopants

A band holds carriers as N = 2(m kT/2πħ²)^(3/2) levels at its edge would, with m the density-of-states mass above. Heat then excites nᵢ = √(N_c N_v) exp(−E_g/2kT) of each kind. The gap is 2.054 + 1.333 = 3.387 eV, with the correction from the dielectric-dependent hybrid of r²SCAN, and is kept at its value for atoms at rest. Hybrids differ in how much exact exchange they mix in, and so in the gap. In the calculation of this polymorph's optics, HSE06 widens it by 2.729 − 2.054 = 0.675 eV. That would multiply nᵢ at 300 K by exp((1.333 − 0.675) eV/2kT), which is about 3.4×10⁵, and shows how uncertain nᵢ is.

| T (K) | N_c (per cm³) | N_v (per cm³) | E_g/2kT | nᵢ (per cm³) | Fermi level above the valence top (eV) |
| --- | --- | --- | --- | --- | --- |
| 300 | 1.60×10²⁰ | 3.24×10²⁰ | 65.50 | 8.15×10⁻⁹ | 1.702 |
| 600 | 3.44×10²⁰ | 1.22×10²¹ | 32.75 | 3.88×10⁶ | 1.726 |
| 900 | 5.81×10²⁰ | 2.44×10²¹ | 21.83 | 3.93×10¹¹ | 1.749 |

A singly charged acceptor that kept the band's shape would hold one of its holes as a hydrogen atom does. With the mean static permittivity of 7.230, it is bound by 13.606 eV × 6.19/7.230² = 1610 meV, at a radius of 0.529 Å × 7.230/6.19 = 0.62 Å. That is under 5 Å, too small for this picture, so the real level depends on the dopant and is likely to be deep.

A singly charged donor that kept the band's shape would hold one of its electrons as a hydrogen atom does. With the mean static permittivity of 7.230, it is bound by 13.606 eV × 3.67/7.230² = 955 meV, at a radius of 0.529 Å × 7.230/3.67 = 1.0 Å. That is under 5 Å, too small for this picture, so the real level depends on the dopant and is likely to be deep.

### Limits

A mass's error bar is its largest change when a tenth of the k-points is left out of the fit. That covers the sampling alone, and not the functional or the model. Spin–orbit coupling is left out of S2, though heavy elements make up much of a band edge in the run that relaxed the cell, so that side's mass is uncertain. No Boltzmann mobility is given for holes. The holes' conductivity mass is over 3 electron masses, so they would go only about an atomic spacing between collisions, and band transport doesn't describe them. No Boltzmann mobility is given for electrons. The electrons' conductivity mass is over 3 electron masses, so they would go only about an atomic spacing between collisions, and band transport doesn't describe them. Whether the crystal can be doped is a question for its defects.
